# The orderings of GdTc4Pt12 on framework F1

GdTc4Pt12 is treated as an alloy, with no charges. This lists ways in which its elements can be arranged on one framework, each relaxed, atoms and cell together. These energies come from a learned interatomic potential, not from DFT, and are for static structures at zero pressure.

Framework F1 was taken from state S4. In its cell of 34 atoms, Tc and Pt share sites, which gives 10518300 arrangements. With the shared sites taken as alike it has space group C2/m, and 4 symmetry operations map the cell on itself. 3635 distinct ones were relaxed. A lattice cluster expansion proposed most of them, by importance sampling, but every energy is the potential's own.

The mean cell, in Å and degrees: a 3.913, b 8.352, c 16.512, α 90.0, β 90.0, γ 103.5
Its other atoms, in fractional coordinates:
Gd 0.593 0.187 0.997
Gd 0.356 0.713 0.059
The shared sites:
1 0.945 0.890 0.414
2 0.239 0.477 0.584
3 0.681 0.361 0.843
4 0.506 0.011 0.157
5 0.297 0.594 0.812
6 0.386 0.771 0.670
7 0.215 0.430 0.958
8 0.060 0.120 0.869
9 0.416 0.832 0.301
10 0.769 0.538 0.697
11 0.092 0.184 0.500
12 0.122 0.243 0.128
13 0.563 0.125 0.386
14 0.034 0.067 0.270
15 0.151 0.301 0.727
16 0.828 0.656 0.927
17 0.442 0.885 0.898
18 0.735 0.471 0.099
19 0.181 0.361 0.358
20 0.003 0.006 0.641
21 0.857 0.713 0.556
22 0.889 0.777 0.188
23 0.710 0.420 0.471
24 0.474 0.948 0.528
25 0.327 0.654 0.443
26 0.269 0.538 0.214
27 0.532 0.065 0.755
28 0.622 0.243 0.613
29 0.915 0.829 0.786
30 0.799 0.598 0.329
31 0.653 0.306 0.244
32 0.974 0.949 0.028

Each line gives the elements on the shared sites in that order, the space group before relaxing if it isn't P1, the number of arrangements that symmetry makes the same as this one, the relaxed volume in Å³/atom, and the energy in meV per atom above the lowest state of GdTc4Pt12 that the search found. These are the 100 lowest of the 3635, in no order.

Tc Pt Pt Pt Pt Pt Pt Pt Pt Tc Pt Pt Tc Tc Tc Pt Pt Pt Tc Pt Pt Pt Pt Pt Pt Pt Tc Pt Tc Pt Pt Pt, Cm, ×2, 15.38, +5.3
Tc Pt Pt Pt Pt Tc Pt Pt Pt Pt Pt Pt Tc Pt Pt Pt Pt Pt Tc Pt Pt Pt Pt Pt Tc Pt Tc Pt Tc Tc Pt Pt, Cm, ×2, 15.38, +5.0
Pt Pt Pt Pt Pt Tc Pt Pt Pt Tc Pt Pt Pt Pt Tc Pt Pt Pt Tc Tc Tc Pt Pt Pt Pt Pt Pt Pt Pt Tc Tc Pt, Cm, ×2, 15.37, +1.4
Pt Pt Pt Pt Pt Tc Pt Pt Pt Pt Pt Pt Pt Pt Pt Pt Pt Pt Tc Tc Tc Pt Pt Pt Tc Pt Pt Pt Tc Tc Tc Pt, Cm, ×2, 15.37, +3.1
Tc Pt Pt Pt Tc Pt Pt Pt Tc Tc Tc Pt Pt Tc Pt Pt Pt Pt Pt Tc Pt Pt Pt Pt Pt Pt Pt Tc Pt Pt Pt Pt, Cm, ×2, 15.38, +5.0
Tc Pt Pt Pt Pt Tc Pt Pt Tc Pt Pt Pt Pt Tc Pt Pt Pt Pt Pt Tc Pt Pt Pt Tc Pt Pt Tc Pt Pt Tc Pt Pt, Cm, ×2, 15.37, +5.3
Tc Pt Pt Pt Pt Pt Pt Pt Tc Pt Pt Pt Tc Pt Tc Pt Pt Pt Tc Tc Pt Pt Pt Pt Pt Pt Tc Pt Tc Pt Pt Pt, Cm, ×2, 15.38, +4.4
Tc Pt Pt Pt Pt Pt Pt Pt Tc Pt Pt Pt Tc Pt Tc Pt Pt Pt Pt Tc Pt Pt Tc Pt Tc Pt Tc Pt Pt Pt Pt Pt, Cm, ×2, 15.37, +0.2
Pt Pt Pt Pt Pt Tc Pt Pt Pt Tc Pt Pt Pt Pt Pt Pt Pt Pt Tc Pt Pt Pt Pt Pt Tc Pt Tc Pt Tc Tc Tc Pt, Cm, ×2, 15.38, +4.4
Tc Pt Pt Pt Pt Pt Pt Pt Pt Pt Pt Pt Pt Pt Tc Pt Pt Pt Tc Tc Tc Pt Pt Pt Tc Pt Tc Pt Pt Tc Pt Pt, Cm, ×2, 15.37, +5.1
Tc Pt Pt Pt Pt Pt Pt Pt Tc Pt Pt Pt Pt Tc Tc Pt Pt Pt Tc Tc Pt Pt Pt Pt Pt Pt Tc Pt Pt Tc Pt Pt, Cm, ×2, 15.38, +4.5
Tc Pt Pt Pt Tc Pt Pt Pt Pt Tc Pt Pt Tc Tc Tc Pt Pt Pt Pt Pt Pt Pt Pt Pt Pt Pt Tc Tc Pt Pt Pt Pt, Cm, ×2, 15.38, +4.7
Pt Pt Pt Pt Tc Tc Pt Pt Pt Tc Pt Pt Tc Pt Tc Pt Pt Pt Tc Pt Pt Pt Pt Pt Pt Pt Pt Pt Pt Tc Tc Pt, C2/m, ×1, 15.37, +4.7
Tc Pt Pt Pt Pt Pt Pt Pt Tc Tc Pt Pt Pt Tc Tc Pt Pt Pt Pt Tc Pt Pt Pt Pt Pt Pt Tc Tc Pt Pt Pt Pt, Cm, ×2, 15.39, +5.2
Pt Pt Pt Pt Pt Pt Pt Pt Tc Pt Pt Pt Pt Tc Tc Pt Pt Pt Tc Tc Pt Pt Pt Pt Tc Pt Tc Pt Pt Tc Pt Pt, Cm, ×2, 15.38, +4.2
Pt Pt Pt Pt Tc Tc Pt Pt Pt Tc Pt Pt Pt Pt Pt Pt Pt Pt Tc Pt Pt Pt Tc Pt Tc Pt Pt Pt Tc Tc Pt Pt, Cm, ×2, 15.39, +5.4
Tc Pt Pt Pt Pt Pt Pt Pt Pt Pt Pt Pt Tc Pt Pt Pt Pt Pt Tc Tc Tc Pt Pt Pt Tc Pt Tc Pt Tc Pt Pt Pt, Cm, ×2, 15.38, +2.2
Tc Pt Pt Pt Pt Tc Pt Pt Tc Tc Pt Pt Pt Pt Pt Pt Pt Pt Pt Tc Pt Pt Pt Tc Pt Pt Pt Pt Tc Tc Pt Pt, Cm, ×2, 15.38, +4.7
Tc Pt Pt Pt Pt Pt Pt Pt Pt Pt Pt Pt Tc Tc Tc Pt Pt Pt Tc Tc Pt Pt Pt Pt Tc Pt Tc Pt Pt Pt Pt Pt, Cm, ×2, 15.38, +3.3
Tc Pt Pt Pt Pt Pt Pt Pt Tc Pt Pt Pt Tc Pt Pt Pt Pt Pt Tc Tc Pt Pt Pt Pt Tc Pt Tc Pt Tc Pt Pt Pt, Cm, ×2, 15.38, +0.4
Tc Pt Pt Pt Pt Pt Pt Pt Tc Pt Pt Pt Tc Pt Pt Pt Pt Pt Pt Tc Tc Pt Pt Pt Tc Pt Tc Pt Tc Pt Pt Pt, Cm, ×2, 15.38, +2.4
Pt Pt Pt Pt Pt Tc Pt Pt Pt Tc Pt Pt Pt Pt Pt Pt Pt Pt Tc Pt Tc Pt Pt Pt Tc Pt Tc Pt Pt Tc Tc Pt, Cm, ×2, 15.37, +5.2
Tc Pt Pt Pt Pt Pt Pt Pt Pt Pt Pt Pt Pt Pt Tc Pt Pt Pt Tc Tc Pt Pt Pt Pt Tc Pt Tc Pt Tc Tc Pt Pt, Cm, ×2, 15.38, +5.1
Pt Pt Pt Pt Tc Pt Pt Pt Tc Tc Tc Pt Tc Tc Pt Pt Pt Pt Tc Pt Pt Pt Pt Pt Pt Pt Pt Pt Tc Pt Pt Pt, Cm, ×2, 15.38, +5.2
Tc Pt Pt Pt Pt Pt Pt Pt Tc Pt Pt Pt Tc Pt Pt Pt Pt Pt Pt Tc Pt Pt Tc Pt Tc Pt Tc Pt Tc Pt Pt Pt, Cm, ×2, 15.38, +1.7
Pt Pt Pt Pt Pt Tc Pt Pt Pt Tc Pt Pt Pt Pt Pt Pt Pt Pt Tc Pt Tc Pt Pt Pt Pt Pt Tc Pt Tc Tc Tc Pt, Cm, ×2, 15.38, +2.8
Tc Pt Pt Pt Pt Pt Pt Pt Tc Pt Tc Pt Pt Pt Pt Pt Pt Pt Tc Tc Pt Pt Pt Pt Tc Pt Tc Pt Tc Pt Pt Pt, Cm, ×2, 15.37, +4.4
Tc Pt Pt Pt Pt Pt Pt Pt Tc Pt Pt Pt Tc Pt Tc Pt Pt Pt Pt Tc Pt Pt Pt Pt Tc Pt Tc Pt Tc Pt Pt Pt, Cm, ×2, 15.38, +1.5
Pt Pt Pt Pt Pt Tc Pt Pt Pt Tc Pt Pt Pt Pt Pt Pt Pt Pt Tc Pt Tc Pt Pt Pt Tc Pt Pt Pt Tc Tc Tc Pt, Cm, ×2, 15.37, +1.0
Tc Pt Pt Pt Pt Pt Pt Pt Tc Pt Pt Pt Tc Pt Tc Pt Pt Pt Tc Tc Pt Pt Tc Pt Pt Pt Tc Pt Pt Pt Pt Pt, Cm, ×2, 15.37, +4.2
Tc Pt Pt Pt Tc Pt Pt Pt Pt Tc Pt Pt Tc Tc Tc Pt Pt Pt Tc Pt Pt Pt Pt Pt Pt Pt Pt Tc Pt Pt Pt Pt, Cm, ×2, 15.37, +2.6
Pt Pt Pt Pt Pt Pt Pt Pt Tc Tc Pt Pt Pt Pt Tc Pt Pt Pt Pt Tc Pt Pt Pt Pt Tc Pt Tc Pt Tc Tc Pt Pt, Cm, ×2, 15.37, +4.3
Tc Pt Pt Pt Tc Pt Pt Pt Tc Tc Pt Pt Tc Tc Tc Pt Pt Pt Pt Pt Pt Pt Pt Pt Pt Pt Pt Tc Pt Pt Pt Pt, Cm, ×2, 15.39, +5.3
Pt Tc Pt Pt Pt Tc Pt Pt Pt Tc Pt Pt Pt Tc Tc Pt Pt Pt Tc Pt Pt Pt Pt Pt Pt Pt Tc Pt Pt Pt Tc Pt, Cm, ×2, 15.38, +4.1
Tc Pt Pt Pt Pt Pt Pt Pt Tc Pt Pt Pt Tc Tc Tc Pt Pt Pt Pt Tc Pt Pt Pt Pt Pt Pt Tc Pt Tc Pt Pt Pt, Cm, ×2, 15.39, +3.0
Tc Pt Pt Pt Pt Tc Pt Pt Tc Pt Tc Pt Tc Pt Pt Pt Pt Pt Tc Pt Pt Pt Pt Pt Pt Pt Tc Pt Tc Pt Pt Pt, Cm, ×2, 15.38, +3.3
Tc Pt Pt Pt Pt Pt Pt Pt Tc Tc Tc Pt Tc Pt Tc Pt Pt Pt Pt Pt Pt Pt Pt Pt Pt Pt Tc Tc Pt Pt Pt Pt, Cm, ×2, 15.37, +4.0
Tc Pt Pt Pt Pt Pt Pt Pt Pt Pt Pt Pt Tc Pt Tc Pt Pt Pt Tc Tc Pt Pt Pt Pt Tc Pt Tc Pt Tc Pt Pt Pt, Cm, ×2, 15.38, +4.0
Tc Pt Pt Pt Pt Pt Pt Pt Tc Tc Pt Pt Tc Pt Tc Pt Pt Pt Pt Tc Pt Pt Pt Pt Tc Pt Tc Pt Pt Pt Pt Pt, Cm, ×2, 15.36, +5.3
Tc Pt Pt Pt Pt Pt Pt Pt Tc Pt Pt Pt Tc Pt Tc Pt Pt Pt Pt Tc Tc Pt Pt Pt Tc Pt Tc Pt Pt Pt Pt Pt, Cm, ×2, 15.37, +2.3
Pt Pt Pt Pt Pt Tc Pt Pt Tc Tc Pt Pt Tc Pt Tc Pt Pt Pt Tc Tc Pt Pt Pt Pt Pt Pt Pt Pt Pt Tc Pt Pt, Cm, ×2, 15.37, +4.3
Pt Pt Pt Pt Pt Pt Pt Pt Tc Tc Pt Pt Tc Tc Tc Pt Pt Pt Pt Tc Pt Pt Pt Pt Pt Pt Pt Tc Pt Pt Tc Pt, Cm, ×2, 15.37, +5.4
Tc Pt Pt Pt Pt Pt Pt Pt Tc Pt Pt Pt Tc Pt Tc Pt Pt Pt Tc Tc Pt Pt Pt Pt Tc Pt Tc Pt Pt Pt Pt Pt, Cm, ×2, 15.37, 0.0
Tc Pt Pt Pt Pt Pt Pt Pt Pt Pt Pt Pt Tc Tc Pt Pt Pt Pt Tc Tc Pt Pt Pt Pt Tc Pt Tc Pt Tc Pt Pt Pt, Cm, ×2, 15.38, +2.9
Pt Pt Pt Pt Pt Pt Pt Pt Tc Tc Tc Pt Tc Tc Tc Pt Pt Pt Pt Tc Pt Pt Pt Pt Pt Pt Pt Tc Pt Pt Pt Pt, Cm, ×2, 15.37, +1.3
Pt Pt Pt Pt Pt Tc Pt Pt Pt Pt Pt Pt Pt Pt Pt Pt Pt Pt Tc Tc Tc Pt Pt Pt Tc Pt Tc Pt Pt Tc Tc Pt, Cm, ×2, 15.38, +4.1
Pt Pt Pt Pt Pt Pt Pt Pt Pt Tc Tc Pt Tc Tc Tc Pt Pt Pt Tc Tc Pt Pt Pt Pt Pt Pt Pt Tc Pt Pt Pt Pt, Cm, ×2, 15.37, +3.7
Pt Tc Pt Pt Pt Tc Pt Pt Pt Tc Pt Pt Tc Pt Pt Pt Pt Pt Tc Pt Pt Pt Pt Pt Pt Pt Pt Pt Tc Tc Tc Pt, Cm, ×2, 15.38, +4.6
Tc Pt Pt Pt Pt Pt Pt Pt Pt Pt Pt Pt Tc Pt Tc Pt Pt Pt Tc Tc Tc Pt Pt Pt Tc Pt Tc Pt Pt Pt Pt Pt, Cm, ×2, 15.37, +2.8
Pt Pt Pt Pt Pt Tc Pt Pt Tc Tc Pt Pt Pt Pt Pt Pt Pt Pt Tc Pt Tc Pt Pt Pt Tc Pt Pt Pt Pt Tc Tc Pt, Cm, ×2, 15.37, +3.1
Pt Pt Pt Pt Pt Tc Pt Pt Pt Tc Pt Pt Pt Pt Pt Pt Pt Pt Tc Tc Tc Pt Pt Pt Tc Pt Pt Pt Tc Tc Pt Pt, Cm, ×2, 15.37, +0.8
Tc Pt Pt Pt Pt Tc Pt Pt Tc Pt Pt Pt Tc Pt Pt Pt Pt Pt Tc Pt Pt Pt Pt Pt Tc Pt Tc Pt Tc Pt Pt Pt, Cm, ×2, 15.38, +2.6
Tc Pt Pt Pt Pt Tc Pt Pt Tc Tc Pt Pt Pt Tc Tc Pt Pt Pt Pt Tc Pt Pt Pt Pt Pt Pt Pt Tc Pt Pt Pt Pt, Cm, ×2, 15.37, +4.4
Tc Pt Pt Pt Pt Pt Pt Pt Tc Pt Pt Pt Tc Pt Tc Pt Pt Pt Tc Pt Pt Pt Pt Pt Tc Pt Tc Tc Pt Pt Pt Pt, Cm, ×2, 15.37, +1.8
Tc Pt Pt Pt Pt Pt Pt Pt Pt Tc Pt Pt Tc Tc Tc Pt Pt Pt Tc Pt Pt Pt Pt Pt Pt Pt Tc Tc Pt Pt Pt Pt, Cm, ×2, 15.37, +2.3
Pt Pt Pt Pt Pt Tc Pt Pt Tc Tc Pt Pt Pt Pt Pt Pt Pt Pt Tc Pt Pt Pt Pt Pt Tc Pt Tc Pt Tc Tc Pt Pt, Cm, ×2, 15.38, +2.7
Tc Pt Pt Pt Pt Pt Pt Pt Pt Pt Pt Pt Tc Pt Tc Pt Pt Pt Tc Tc Pt Pt Pt Pt Pt Pt Tc Pt Tc Tc Pt Pt, Cm, ×2, 15.37, +2.9
Pt Pt Pt Pt Pt Pt Pt Pt Tc Pt Pt Pt Tc Pt Tc Pt Pt Pt Tc Tc Pt Pt Pt Pt Tc Pt Tc Pt Pt Tc Pt Pt, Cm, ×2, 15.38, +3.6
Tc Pt Pt Pt Pt Tc Pt Pt Tc Pt Pt Pt Pt Tc Pt Pt Pt Pt Tc Tc Pt Pt Pt Pt Pt Pt Tc Pt Pt Tc Pt Pt, Cm, ×2, 15.38, +4.0
Tc Pt Pt Pt Pt Pt Pt Pt Tc Pt Pt Pt Tc Tc Tc Pt Pt Pt Tc Pt Pt Pt Pt Pt Pt Pt Tc Tc Pt Pt Pt Pt, Cm, ×2, 15.38, +4.9
Tc Pt Pt Pt Tc Pt Pt Pt Pt Tc Pt Pt Tc Pt Tc Pt Pt Pt Tc Pt Pt Pt Pt Pt Tc Pt Tc Pt Pt Pt Pt Pt, Cm, ×2, 15.37, +4.8
Pt Pt Pt Pt Pt Tc Pt Pt Tc Tc Pt Pt Tc Tc Tc Pt Pt Pt Tc Pt Pt Pt Pt Pt Pt Pt Tc Pt Pt Pt Pt Pt, Cm, ×2, 15.38, +4.0
Tc Pt Pt Pt Pt Tc Pt Pt Tc Pt Pt Pt Pt Pt Pt Pt Pt Pt Pt Tc Pt Pt Pt Pt Tc Pt Tc Pt Tc Tc Pt Pt, Cm, ×2, 15.39, +1.6
Tc Pt Pt Pt Pt Pt Pt Pt Pt Pt Tc Pt Tc Pt Pt Pt Pt Pt Tc Tc Pt Pt Pt Pt Tc Pt Tc Pt Tc Pt Pt Pt, Cm, ×2, 15.38, +1.8
Tc Pt Pt Pt Pt Pt Pt Pt Pt Pt Pt Pt Tc Pt Pt Pt Pt Pt Tc Tc Pt Pt Pt Tc Tc Pt Tc Pt Tc Pt Pt Pt, Cm, ×2, 15.37, +2.1
Tc Pt Pt Pt Pt Pt Pt Pt Pt Pt Pt Pt Tc Pt Pt Pt Pt Pt Tc Tc Pt Pt Pt Pt Tc Pt Tc Pt Tc Pt Tc Pt, Cm, ×2, 15.38, +4.6
Tc Pt Pt Pt Pt Pt Pt Pt Tc Pt Pt Pt Tc Pt Tc Pt Pt Pt Tc Tc Pt Pt Pt Pt Pt Pt Tc Pt Pt Tc Pt Pt, Cm, ×2, 15.37, +5.3
Pt Pt Pt Pt Pt Tc Pt Pt Tc Tc Pt Pt Tc Tc Tc Pt Pt Pt Pt Tc Tc Pt Pt Pt Pt Pt Pt Pt Pt Pt Pt Pt, Cm, ×2, 15.38, +2.2
Pt Pt Pt Pt Tc Pt Pt Pt Tc Tc Tc Pt Tc Tc Tc Pt Pt Pt Pt Pt Pt Pt Pt Pt Pt Pt Pt Tc Pt Pt Pt Pt, Cm, ×2, 15.37, +2.2
Tc Pt Pt Pt Pt Pt Pt Pt Tc Pt Pt Pt Pt Tc Tc Pt Pt Pt Pt Tc Pt Pt Pt Pt Pt Pt Tc Tc Pt Tc Pt Pt, Cm, ×2, 15.39, +2.8
Tc Pt Pt Pt Pt Tc Pt Pt Pt Pt Pt Pt Pt Pt Pt Pt Pt Pt Tc Tc Pt Pt Pt Pt Tc Pt Tc Pt Tc Tc Pt Pt, Cm, ×2, 15.39, +4.6
Tc Pt Pt Pt Pt Pt Pt Pt Tc Pt Tc Pt Tc Pt Pt Pt Pt Pt Pt Tc Pt Pt Pt Pt Tc Pt Tc Pt Tc Pt Pt Pt, Cm, ×2, 15.38, +4.0
Tc Pt Pt Pt Pt Pt Pt Pt Tc Pt Pt Pt Tc Pt Pt Pt Pt Pt Pt Tc Pt Pt Pt Tc Tc Pt Tc Pt Tc Pt Pt Pt, Cm, ×2, 15.37, +2.7
Pt Pt Pt Pt Pt Pt Pt Pt Tc Pt Pt Pt Pt Pt Pt Pt Pt Pt Tc Tc Pt Pt Pt Pt Tc Pt Tc Pt Tc Tc Tc Pt, Cm, ×2, 15.38, +4.7
Tc Pt Pt Pt Pt Pt Pt Pt Tc Pt Tc Pt Tc Pt Tc Pt Pt Pt Tc Tc Pt Pt Pt Pt Pt Pt Tc Pt Pt Pt Pt Pt, Cm, ×2, 15.38, +3.0
Pt Pt Pt Pt Pt Pt Pt Pt Tc Pt Pt Pt Tc Pt Pt Pt Pt Pt Tc Tc Pt Pt Pt Pt Tc Pt Tc Pt Tc Tc Pt Pt, Cm, ×2, 15.38, +2.7
Tc Pt Pt Pt Pt Tc Pt Pt Tc Pt Pt Pt Tc Pt Pt Pt Pt Pt Pt Tc Pt Pt Pt Pt Tc Pt Tc Pt Tc Pt Pt Pt, Cm, ×2, 15.38, +4.2
Pt Pt Pt Pt Tc Pt Pt Pt Tc Tc Tc Pt Tc Tc Pt Pt Pt Pt Tc Pt Pt Pt Pt Pt Pt Pt Pt Tc Pt Pt Pt Pt, Cm, ×2, 15.37, +4.4
Pt Pt Pt Pt Pt Tc Pt Pt Tc Pt Pt Pt Pt Pt Pt Pt Pt Pt Tc Tc Pt Pt Pt Pt Tc Pt Tc Pt Tc Tc Pt Pt, Cm, ×2, 15.38, +3.6
Pt Pt Pt Pt Pt Tc Pt Pt Tc Pt Pt Pt Pt Pt Pt Pt Pt Pt Pt Tc Tc Pt Pt Pt Tc Pt Tc Pt Tc Tc Pt Pt, Cm, ×2, 15.38, +4.3
Tc Pt Pt Pt Pt Pt Pt Pt Pt Pt Pt Pt Tc Pt Tc Pt Pt Pt Tc Pt Pt Pt Pt Pt Pt Pt Tc Tc Pt Tc Tc Pt, Cm, ×2, 15.37, +3.5
Pt Pt Pt Pt Pt Tc Pt Pt Pt Pt Pt Pt Pt Tc Pt Pt Pt Pt Tc Tc Tc Pt Pt Pt Tc Pt Pt Pt Tc Pt Tc Pt, Cm, ×2, 15.37, +4.4
Pt Pt Pt Pt Pt Tc Pt Pt Tc Pt Pt Pt Pt Tc Pt Pt Pt Pt Tc Tc Pt Pt Pt Pt Tc Pt Pt Pt Tc Tc Pt Pt, Cm, ×2, 15.39, +3.0
Tc Pt Pt Pt Pt Pt Pt Pt Tc Pt Pt Pt Pt Pt Tc Pt Pt Pt Tc Tc Pt Pt Pt Pt Pt Pt Tc Pt Pt Tc Tc Pt, Cm, ×2, 15.37, +4.9
Tc Pt Pt Pt Pt Tc Pt Pt Pt Pt Pt Pt Tc Pt Pt Pt Pt Pt Tc Pt Pt Pt Pt Pt Pt Pt Tc Pt Tc Tc Tc Pt, Cm, ×2, 15.38, +3.4
Tc Pt Pt Pt Pt Tc Pt Pt Tc Pt Pt Pt Tc Tc Pt Pt Pt Pt Pt Tc Pt Pt Pt Pt Pt Pt Tc Pt Tc Pt Pt Pt, C2/m, ×1, 15.40, +5.2
Pt Pt Pt Pt Pt Tc Pt Pt Tc Tc Pt Pt Pt Pt Tc Pt Pt Pt Tc Pt Pt Pt Pt Pt Tc Pt Tc Pt Pt Tc Pt Pt, Cm, ×2, 15.37, +3.7
Tc Pt Pt Pt Tc Pt Pt Pt Pt Pt Pt Pt Tc Pt Tc Pt Pt Pt Tc Tc Pt Pt Pt Pt Tc Pt Tc Pt Pt Pt Pt Pt, Cm, ×2, 15.36, +5.2
Tc Pt Pt Pt Tc Pt Pt Pt Pt Pt Pt Pt Pt Pt Tc Pt Pt Pt Tc Pt Pt Pt Pt Pt Tc Pt Tc Pt Tc Tc Pt Pt, Cm, ×2, 15.38, +5.4
Pt Pt Pt Pt Pt Tc Pt Pt Tc Tc Pt Pt Pt Pt Pt Pt Pt Pt Tc Tc Pt Pt Pt Pt Tc Pt Tc Pt Pt Tc Pt Pt, Cm, ×2, 15.37, +4.5
Tc Pt Pt Pt Pt Pt Pt Pt Tc Pt Tc Pt Tc Pt Pt Pt Pt Pt Tc Tc Pt Pt Pt Pt Pt Pt Tc Pt Tc Pt Pt Pt, Cm, ×2, 15.38, +2.2
Tc Pt Pt Pt Pt Tc Pt Pt Tc Pt Pt Pt Pt Tc Tc Pt Pt Pt Pt Tc Pt Pt Pt Pt Pt Pt Tc Pt Pt Tc Pt Pt, Cm, ×2, 15.38, +3.8
Tc Pt Pt Pt Pt Pt Pt Pt Tc Pt Tc Pt Tc Pt Tc Pt Pt Pt Pt Tc Pt Pt Pt Pt Tc Pt Tc Pt Pt Pt Pt Pt, Cm, ×2, 15.38, +4.3
Tc Pt Pt Pt Pt Pt Pt Pt Pt Pt Pt Pt Tc Pt Tc Pt Pt Pt Tc Tc Pt Pt Pt Tc Tc Pt Tc Pt Pt Pt Pt Pt, Cm, ×2, 15.37, +2.3
Tc Pt Pt Pt Pt Pt Pt Pt Pt Pt Tc Pt Tc Pt Tc Pt Pt Pt Tc Tc Pt Pt Pt Pt Tc Pt Tc Pt Pt Pt Pt Pt, Cm, ×2, 15.38, +4.4
Tc Pt Pt Pt Pt Tc Pt Pt Tc Pt Pt Pt Pt Pt Pt Pt Pt Pt Pt Tc Pt Pt Pt Tc Pt Pt Tc Tc Pt Tc Pt Pt, Cm, ×2, 15.37, +2.5
Tc Pt Pt Pt Tc Pt Pt Pt Tc Pt Pt Pt Tc Pt Tc Pt Pt Pt Pt Tc Pt Pt Pt Pt Tc Pt Tc Pt Pt Pt Pt Pt, Cm, ×2, 15.36, +4.0
Tc Pt Pt Pt Pt Tc Pt Pt Pt Tc Pt Pt Pt Pt Pt Pt Pt Pt Tc Pt Pt Pt Pt Pt Tc Pt Tc Pt Tc Tc Pt Pt, Cm, ×2, 15.38, +4.7
Tc Pt Pt Pt Pt Pt Pt Pt Tc Pt Pt Pt Pt Pt Tc Pt Pt Pt Pt Tc Pt Pt Pt Tc Pt Pt Tc Pt Tc Tc Pt Pt, Cm, ×2, 15.37, +4.3
Tc Pt Pt Pt Pt Pt Pt Pt Pt Pt Pt Pt Tc Pt Tc Pt Pt Pt Tc Tc Pt Pt Pt Pt Tc Pt Tc Pt Pt Pt Tc Pt, Cm, ×2, 15.38, +5.3

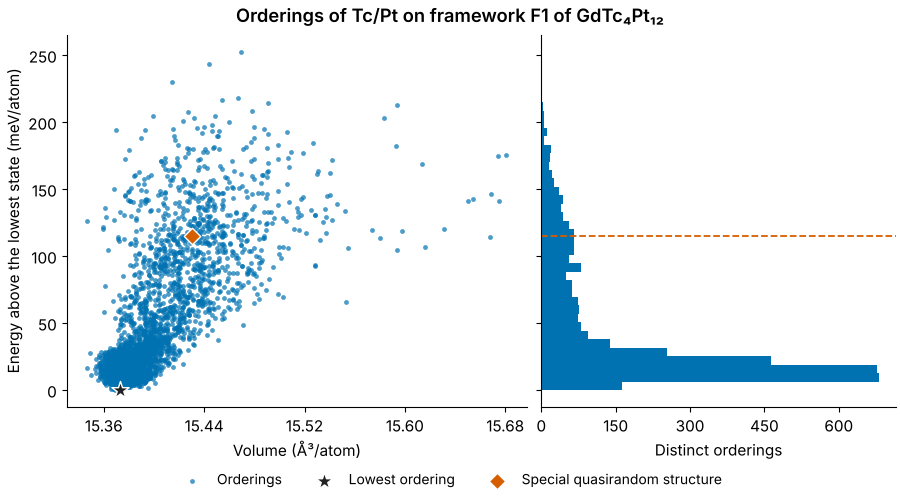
A sample of 3,635 orderings of Tc/Pt in the 34-atom cell of framework F1, weighted towards low energies, lies from 0.0 to +252.7 meV/atom once relaxed. The special quasirandom structure lies at +114.8.
